# Infrared spectrum and reflectivity: La2CeZn3Pb3Br21, polymorph F1

The nominal charges in La2CeZn3Pb3Br21 are La +3, Ce +3, Zn +2, Pb +2 and Br -1.

The state of this polymorph that was run is F1-1.

## The lines

A vibration absorbs infrared light if it moves charge. Its dipole p is the sum over the atoms of the Born charge times the mass-weighted eigenvector over the root of the mass. The modes are from r²SCAN+rVV10 with a Hubbard U of 3.99 eV on Ce and the Born charges from HSE06, both in our DFT code. A line's strength, averaged over directions, is 974.88 |p|² in km/mol of cells, with p in e/√amu. For the strongest, at 152 cm⁻¹ (A), that is 974.88 × 0.97754 = 953.0 km/mol, or 476.5 for each of the cell's 2 formula units.

The log of the vibrations tells of the spins and the U.

| cm⁻¹ | µm | Symmetry | Strength (km/mol per formula unit) | Share of all (%) | Share along x, y, z (%) | Kinetic energy and motion |
| --- | --- | --- | --- | --- | --- | --- |
| 20.7 | 482.6 | A | 0.0243 | 0.0 | 89 4 7 | Pb 55%, Br 33% |
| 20.8 | 480.4 | A | 0.0040 | 0.0 | 54 44 2 | Pb 55%, Br 33% |
| 28.5 | 350.3 | A | 0.0172 | 0.0 | 71 15 14 | Pb 45%, Br 39% |
| 28.6 | 349.7 | A | 0.0119 | 0.0 | 5 95 0 | Pb 45%, Br 40% |
| 30.2 | 331.2 | A | 0.625 | 0.0 | 0 88 12 | Br 63%, Pb 23% |
| 30.3 | 330.1 | A | 1.23 | 0.0 | 15 82 3 | Br 64%, Pb 21% |
| 30.6 | 326.6 | A | 19.4 | 0.5 | 18 79 4 | Pb 52%, Br 37% |
| 31.2 | 320.5 | A | 49.4 | 1.2 | 49 51 1 | Br 42%, Pb 39% |
| 33.3 | 300.6 | A | 0.0201 | 0.0 | 0 27 73 | Br 43%, Pb 33% |
| 33.5 | 298.1 | A | 0.0075 | 0.0 | 23 67 9 | Br 44%, Pb 34% |
| 34.2 | 292.2 | A | 0.0534 | 0.0 | 29 49 22 | Pb 43%, Br 41% |
| 34.6 | 288.6 | A | 0.0073 | 0.0 | 73 25 2 | Br 41%, Pb 41% |
| 36.9 | 270.9 | A | 0.0198 | 0.0 | 4 35 61 | Br 44%, Pb 37% |
| 37.0 | 270.3 | A | 0.0085 | 0.0 | 1 97 3 | Br 43%, Pb 38% |
| 37.9 | 263.5 | A | 3.71 | 0.1 | 3 61 36 | Br 51%, Pb 44% |
| 39.0 | 256.5 | A | 7.27 | 0.2 | 25 74 1 | Br 53%, Pb 24%, Zn 16% |
| 39.7 | 252.1 | A | 0.0902 | 0.0 | 15 73 11 | Br 41%, Pb 40% |
| 39.8 | 251.0 | A | 0.0096 | 0.0 | 44 52 4 | Br 41%, Pb 40% |
| 41.7 | 240.0 | A | 9.80 | 0.2 | 90 9 0 | Pb 45%, Br 41% |
| 42.6 | 234.8 | A | 0.207 | 0.0 | 38 58 5 | Br 47%, Pb 28%, Zn 19% |
| 42.8 | 233.7 | A | 0.0642 | 0.0 | 93 5 2 | Br 47%, Pb 28%, Zn 19% |
| 43.1 | 231.8 | A | 5.70 | 0.1 | 53 39 8 | Br 74% |
| 44.9 | 222.8 | A | 0.219 | 0.0 | 0 99 1 | Br 81% |
| 45.1 | 221.8 | A | 1.38 | 0.0 | 1 96 4 | Br 77% |
| 45.3 | 220.6 | A | 3.80 | 0.1 | 1 98 1 | Br 64%, Pb 22% |
| 47.5 | 210.3 | A | 2.80 | 0.1 | 29 71 0 | Br 68%, Pb 18% |
| 47.6 | 210.2 | A | 0.530 | 0.0 | 31 68 1 | Br 67%, Pb 19% |
| 47.7 | 209.5 | A | 1.68 | 0.0 | 33 66 0 | Br 68%, Pb 18% |
| 49.1 | 203.8 | A | 21.6 | 0.5 | 56 30 14 | Br 65%, Pb 19% |
| 49.3 | 202.8 | A | 1.47 | 0.0 | 1 30 69 | Br 57%, Zn 23%, Pb 16% |
| 49.4 | 202.4 | A | 0.234 | 0.0 | 84 1 15 | Br 57%, Zn 23%, Pb 16% |
| 49.7 | 201.1 | A | 33.8 | 0.8 | 2 23 75 | Br 64%, Pb 17% |
| 51.3 | 195.1 | A | 0.0631 | 0.0 | 1 87 13 | Br 68% |
| 51.5 | 194.2 | A | 0.0460 | 0.0 | 1 1 98 | Br 68% |
| 52.2 | 191.4 | A | 7.82 | 0.2 | 49 1 50 | Br 65% |
| 52.3 | 191.0 | A | 0.873 | 0.0 | 61 9 30 | Br 78% |
| 52.5 | 190.6 | A | 0.399 | 0.0 | 33 52 15 | Br 78% |
| 54.0 | 185.1 | A | 35.7 | 0.9 | 40 31 30 | Br 56%, Pb 25% |
| 55.0 | 181.9 | A | 0.226 | 0.0 | 41 38 21 | Br 64%, Pb 19% |
| 55.2 | 181.1 | A | 0.0179 | 0.0 | 57 0 42 | Br 65%, Pb 18% |
| 56.7 | 176.5 | A | 0.0591 | 0.0 | 5 2 93 | Br 68%, Pb 21% |
| 56.9 | 175.9 | A | 0.0310 | 0.0 | 28 1 71 | Br 67%, Pb 21% |
| 58.2 | 171.9 | A | 96.4 | 2.3 | 1 2 97 | Br 62%, Pb 20% |
| 58.3 | 171.4 | A | 16.6 | 0.4 | 0 3 97 | Br 68% |
| 58.4 | 171.2 | A | 31.2 | 0.7 | 0 4 96 | Br 66% |
| 59.9 | 167.0 | A | 0.907 | 0.0 | 4 33 63 | Br 70%, La 18% |
| 60.0 | 166.6 | A | 0.458 | 0.0 | 32 45 23 | Br 70% |
| 61.2 | 163.5 | A | 0.396 | 0.0 | 21 77 2 | Br 73% |
| 61.3 | 163.3 | A | 98.5 | 2.3 | 31 67 2 | Br 71% |
| 61.7 | 162.2 | A | 0.971 | 0.0 | 34 57 9 | Br 73% |
| 63.6 | 157.3 | A | 14.0 | 0.3 | 10 30 60 | Br 75% |
| 63.8 | 156.8 | A | 2.55 | 0.1 | 17 41 41 | Br 77% |
| 64.0 | 156.3 | A | 14.5 | 0.3 | 16 37 47 | Br 74% |
| 65.3 | 153.2 | A | 14.5 | 0.3 | 7 4 89 | Br 73%, Zn 16% |
| 65.5 | 152.7 | A | 0.108 | 0.0 | 26 9 65 | Br 76% |
| 65.6 | 152.5 | A | 0.336 | 0.0 | 9 0 91 | Br 76% |
| 67.2 | 148.8 | A | 39.9 | 1.0 | 71 15 14 | Br 79% |
| 68.0 | 147.1 | A | 0.213 | 0.0 | 57 42 1 | Br 75% |
| 68.0 | 147.0 | A | 5.24 | 0.1 | 78 18 5 | Br 76% |
| 71.0 | 140.9 | A | 21.8 | 0.5 | 21 15 65 | Br 78% |
| 71.3 | 140.3 | A | 0.169 | 0.0 | 46 27 27 | Br 83% |
| 71.4 | 140.1 | A | 0.225 | 0.0 | 73 23 4 | Br 84% |
| 72.3 | 138.3 | A | 4.92 | 0.1 | 1 10 88 | Br 81% |
| 72.4 | 138.1 | A | 14.3 | 0.3 | 1 11 88 | Br 84% |
| 72.6 | 137.8 | A | 1.97 | 0.0 | 19 23 58 | Br 80% |
| 76.4 | 130.9 | A | 29.0 | 0.7 | 25 53 22 | Br 74% |
| 77.4 | 129.3 | A | 0.0734 | 0.0 | 18 36 47 | Br 73% |
| 77.5 | 129.0 | A | 0.0328 | 0.0 | 96 4 0 | Br 72% |
| 78.8 | 126.9 | A | 0.349 | 0.0 | 58 40 2 | Br 83% |
| 80.0 | 125.0 | A | 0.0379 | 0.0 | 48 25 28 | Br 77% |
| 80.1 | 124.8 | A | 0.175 | 0.0 | 54 21 26 | Br 77% |
| 81.2 | 123.2 | A | 85.2 | 2.0 | 81 18 1 | Br 72% |
| 82.7 | 121.0 | A | 0.141 | 0.0 | 63 36 1 | Br 90% |
| 82.8 | 120.8 | A | 0.418 | 0.0 | 98 2 0 | Br 90% |
| 83.7 | 119.5 | A | 18.6 | 0.4 | 59 12 29 | Br 84% |
| 83.8 | 119.4 | A | 0.593 | 0.0 | 4 32 64 | Br 86% |
| 84.0 | 119.1 | A | 7.15 | 0.2 | 57 15 28 | Br 85% |
| 84.7 | 118.0 | A | 40.2 | 1.0 | 85 2 13 | Br 81% |
| 85.2 | 117.4 | A | 0.153 | 0.0 | 2 2 97 | Br 87% |
| 85.4 | 117.2 | A | 0.103 | 0.0 | 55 38 8 | Br 86% |
| 88.7 | 112.7 | A | 52.3 | 1.2 | 29 2 69 | Br 79%; bends Zn₂Br₇ groups |
| 88.9 | 112.5 | A | 0.763 | 0.0 | 6 70 24 | Br 78% |
| 89.0 | 112.4 | A | 2.56 | 0.1 | 2 19 78 | Br 78% |
| 89.6 | 111.6 | A | 32.5 | 0.8 | 40 47 13 | Br 87%; stretches Pb–Br |
| 90.6 | 110.4 | A | 0.314 | 0.0 | 37 30 33 | Br 70%, Zn 20%; bends Zn₂Br₇ groups |
| 90.9 | 110.0 | A | 0.423 | 0.0 | 55 34 11 | Br 72%, Zn 18% |
| 91.5 | 109.3 | A | 1.33 | 0.0 | 51 12 37 | Br 81% |
| 91.6 | 109.1 | A | 0.118 | 0.0 | 34 0 66 | Br 80% |
| 91.8 | 109.0 | A | 4.57 | 0.1 | 23 6 71 | Br 79% |
| 93.4 | 107.1 | A | 128 | 3.0 | 59 11 30 | Br 69% |
| 95.6 | 104.6 | A | 82.1 | 2.0 | 1 81 18 | Br 76% |
| 96.1 | 104.1 | A | 3.74 | 0.1 | 0 94 6 | Br 86% |
| 96.2 | 103.9 | A | 3.20 | 0.1 | 2 89 9 | Br 87% |
| 99.6 | 100.4 | A | 20.7 | 0.5 | 45 32 24 | Br 77%; stretches Pb–Br |
| 99.7 | 100.3 | A | 3.72 | 0.1 | 66 17 17 | Br 79% |
| 100.0 | 100.0 | A | 1.21 | 0.0 | 53 10 37 | Br 79% |
| 100.8 | 99.2 | A | 53.5 | 1.3 | 42 57 1 | Br 94% |
| 102.0 | 98.1 | A | 0.0161 | 0.0 | 22 6 72 | Br 83%; stretches Pb–Br |
| 102.1 | 98.0 | A | 0.126 | 0.0 | 0 65 35 | Br 84%; stretches Pb–Br |
| 105.3 | 95.0 | A | 94.7 | 2.3 | 9 27 64 | Br 90% |
| 106.4 | 94.0 | A | 0.0702 | 0.0 | 0 24 76 | Br 84% |
| 106.7 | 93.7 | A | 0.736 | 0.0 | 9 45 46 | Br 83% |
| 108.9 | 91.8 | A | 11.1 | 0.3 | 15 6 79 | Br 85% |
| 109.1 | 91.6 | A | 8.40 | 0.2 | 19 7 73 | Br 86% |
| 109.3 | 91.5 | A | 1.09 | 0.0 | 14 32 54 | Br 86% |
| 110.9 | 90.1 | A | 3.00 | 0.1 | 0 63 37 | Br 86% |
| 111.0 | 90.1 | A | 4.37 | 0.1 | 2 69 30 | Br 85% |
| 111.3 | 89.9 | A | 0.375 | 0.0 | 4 73 22 | Br 86% |
| 112.4 | 89.0 | A | 0.0548 | 0.0 | 0 7 93 | Br 86% |
| 112.6 | 88.8 | A | 0.174 | 0.0 | 19 2 79 | Br 86% |
| 113.0 | 88.5 | A | 10.3 | 0.2 | 81 19 0 | Br 74% |
| 115.4 | 86.6 | A | 5.13 | 0.1 | 62 36 3 | Br 91% |
| 117.3 | 85.2 | A | 0.378 | 0.0 | 0 82 18 | Br 84% |
| 117.5 | 85.1 | A | 0.0460 | 0.0 | 1 19 80 | Br 83% |
| 121.2 | 82.5 | A | 2.00 | 0.0 | 1 83 17 | Br 83% |
| 121.4 | 82.3 | A | 1.86 | 0.0 | 0 56 44 | Br 83% |
| 122.2 | 81.8 | A | 250 | 6.0 | 0 57 43 | Br 81%; stretches Pb–Br |
| 124.4 | 80.4 | A | 83.3 | 2.0 | 13 85 3 | Br 82% |
| 125.9 | 79.4 | A | 141 | 3.3 | 1 42 56 | Br 77% |
| 126.5 | 79.0 | A | 3.13 | 0.1 | 1 70 29 | Br 77%; stretches Pb–Br |
| 126.6 | 79.0 | A | 2.08 | 0.0 | 8 31 61 | Br 77%; stretches Pb–Br |
| 127.7 | 78.3 | A | 329 | 7.8 | 0 72 28 | Br 76% |
| 128.2 | 78.0 | A | 8.25 | 0.2 | 1 81 18 | Br 80% |
| 128.4 | 77.9 | A | 1.38 | 0.0 | 17 45 38 | Br 78% |
| 129.4 | 77.3 | A | 64.4 | 1.5 | 94 0 6 | Br 83% |
| 131.4 | 76.1 | A | 0.405 | 0.0 | 2 77 22 | Br 82% |
| 131.6 | 76.0 | A | 0.354 | 0.0 | 73 25 1 | Br 81% |
| 133.8 | 74.8 | A | 0.925 | 0.0 | 25 14 61 | Br 65%; stretches Ce–Br |
| 134.0 | 74.6 | A | 0.0027 | 0.0 | 3 97 0 | Br 66%, La 25% |
| 135.8 | 73.6 | A | 12.6 | 0.3 | 25 30 45 | Br 76% |
| 135.9 | 73.6 | A | 32.9 | 0.8 | 21 32 48 | Br 76% |
| 136.2 | 73.4 | A | 33.3 | 0.8 | 17 35 48 | Br 76% |
| 139.5 | 71.7 | A | 61.8 | 1.5 | 69 4 27 | Br 74% |
| 139.7 | 71.6 | A | 2.32 | 0.1 | 73 10 17 | Br 74% |
| 139.9 | 71.5 | A | 52.4 | 1.2 | 69 3 28 | Br 74% |
| 143.7 | 69.6 | A | 31.5 | 0.7 | 74 4 21 | Br 72% |
| 143.7 | 69.6 | A | 11.3 | 0.3 | 79 6 15 | Br 73% |
| 143.9 | 69.5 | A | 1.81 | 0.0 | 58 9 33 | Br 75% |
| 147.0 | 68.0 | A | 173 | 4.1 | 17 62 21 | Br 69%, La 17% |
| 148.0 | 67.6 | A | 1.00 | 0.0 | 1 48 50 | Br 71%, La 18% |
| 148.3 | 67.4 | A | 0.969 | 0.0 | 49 1 50 | Br 71% |
| 150.3 | 66.5 | A | 11.9 | 0.3 | 21 21 59 | Br 69% |
| 150.6 | 66.4 | A | 11.9 | 0.3 | 37 4 59 | Br 69%, La 17% |
| 150.9 | 66.3 | A | 73.8 | 1.8 | 52 0 48 | Br 68% |
| 151.9 | 65.8 | A | 476 | 11.3 | 38 9 53 | Br 55%, La 30% |
| 153.9 | 65.0 | A | 1.04 | 0.0 | 79 3 18 | Br 72% |
| 154.2 | 64.9 | A | 4.52 | 0.1 | 81 10 8 | Br 73% |
| 154.7 | 64.6 | A | 30.5 | 0.7 | 1 6 93 | Br 71% |
| 157.9 | 63.3 | A | 192 | 4.6 | 92 0 8 | Br 90% |
| 158.9 | 62.9 | A | 3.20 | 0.1 | 99 1 0 | Br 81% |
| 159.3 | 62.8 | A | 4.92 | 0.1 | 72 0 27 | Br 80% |
| 161.9 | 61.8 | A | 13.2 | 0.3 | 43 0 57 | Br 74% |
| 162.1 | 61.7 | A | 0.805 | 0.0 | 81 18 1 | Br 73% |
| 162.1 | 61.7 | A | 0.647 | 0.0 | 90 1 9 | Br 73%, La 21% |
| 164.6 | 60.8 | A | 95.8 | 2.3 | 35 47 18 | Br 69%, Zn 28%; stretches Zn–Br |
| 166.1 | 60.2 | A | 0.493 | 0.0 | 0 44 56 | Br 58%, Ce 19%, La 15%; stretches Ce–Br |
| 166.7 | 60.0 | A | 0.0397 | 0.0 | 48 46 6 | Br 58%, La 31% |
| 171.9 | 58.2 | A | 0.0243 | 0.0 | 42 57 1 | Br 69%; stretches Zn–Br symmetrically |
| 172.2 | 58.1 | A | 0.0282 | 0.0 | 2 10 89 | Br 69%; stretches Zn–Br symmetrically |
| 176.1 | 56.8 | A | 0.0829 | 0.0 | 59 35 6 | Br 93%; stretches Zn–Br |
| 176.2 | 56.7 | A | 0.0082 | 0.0 | 26 68 6 | Br 93%; stretches Zn–Br |
| 177.7 | 56.3 | A | 6.56 | 0.2 | 77 21 1 | Br 92%; stretches Zn–Br |
| 184.5 | 54.2 | A | 35.4 | 0.8 | 4 34 62 | Br 75%, Zn 19%; stretches Zn–Br |
| 184.9 | 54.1 | A | 0.0242 | 0.0 | 10 53 38 | Br 69%, Zn 24%; stretches Zn–Br |
| 185.1 | 54.0 | A | 2.37 | 0.1 | 3 32 65 | Br 70%, Zn 23%; stretches Zn–Br |
| 202.3 | 49.4 | A | 1.62 | 0.0 | 33 21 46 | Br 53%, Zn 46%; stretches Zn–Br |
| 202.7 | 49.3 | A | 0.0512 | 0.0 | 12 10 77 | Br 52%, Zn 47%; stretches Zn–Br |
| 204.1 | 49.0 | A | 131 | 3.1 | 36 19 45 | Br 52%, Zn 47%; stretches Zn–Br |
| 214.2 | 46.7 | A | 0.0075 | 0.0 | 26 72 2 | Zn 55%, Br 43%; stretches Zn–Br out of phase |
| 214.4 | 46.6 | A | 0.0748 | 0.0 | 1 71 28 | Zn 55%, Br 43%; stretches Zn–Br out of phase |
| 216.1 | 46.3 | A | 231 | 5.5 | 9 64 28 | Zn 55%, Br 44%; stretches Zn–Br out of phase |
| 228.8 | 43.7 | A | 140 | 3.3 | 1 28 72 | Zn 58%, Br 42%; stretches Zn–Br |
| 234.3 | 42.7 | A | 0.0290 | 0.0 | 1 97 2 | Zn 57%, Br 42%; stretches Zn–Br |
| 234.6 | 42.6 | A | 0.220 | 0.0 | 0 28 72 | Zn 57%, Br 42%; stretches Zn–Br |
| 245.6 | 40.7 | A | 121 | 2.9 | 92 2 6 | Zn 62%, Br 37%; stretches Zn–Br out of phase |
| 247.4 | 40.4 | A | 0.0419 | 0.0 | 96 4 0 | Zn 62%, Br 38%; stretches Zn–Br out of phase |
| 247.7 | 40.4 | A | 0.573 | 0.0 | 94 1 5 | Zn 62%, Br 38%; stretches Zn–Br out of phase |

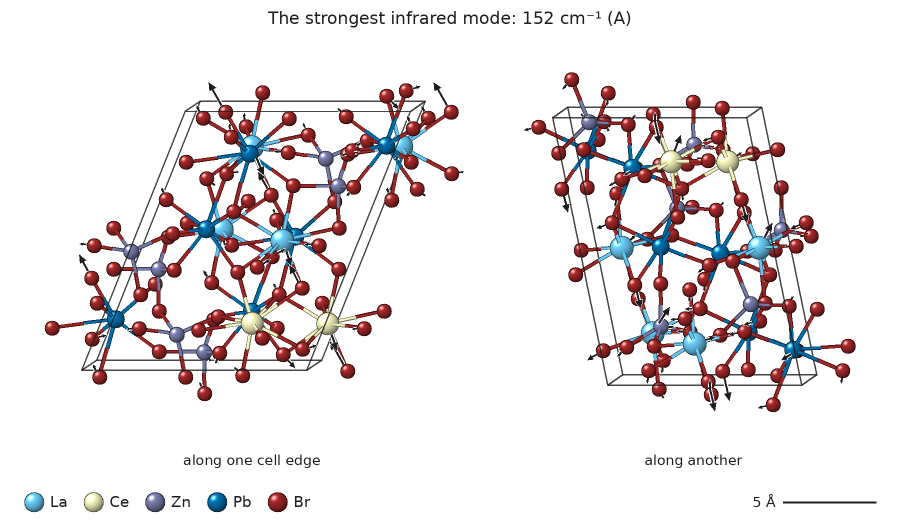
The strongest infrared mode of polymorph F1 of La2CeZn3Pb3Br21, at 152 cm⁻¹ (A). Its kinetic energy and motion: Br 55%, La 30%. The arrows give the atoms' displacements, much enlarged and seen along two edges of the cell. Those under 15% of the largest are left out.

## The spectrum

A line's oscillator tensor is S(αβ) = 4π(e²/4πε₀) p(α) p(β)/V, with e²/4πε₀ = 14.400 eV Å and V = 1816.22 Å³, times 521.47² to put it in cm⁻². With ε∞, from the permittivity's run, in the last row:

| cm⁻¹ | S xx | yy | zz | yz | xz | xy |
| --- | --- | --- | --- | --- | --- | --- |
| 20.7 | 1 | 0 | 0 | 0 | 0 | 0 |
| 20.8 | 0 | 0 | 0 | 0 | 0 | 0 |
| 28.5 | 1 | 0 | 0 | 0 | 0 | 0 |
| 28.6 | 0 | 1 | 0 | 0 | 0 | 0 |
| 30.2 | 0 | 30 | 4 | 11 | 0 | 1 |
| 30.3 | 10 | 56 | 2 | 11 | -5 | -24 |
| 30.6 | 191 | 849 | 41 | 188 | -89 | -402 |
| 31.2 | 1333 | 1397 | 18 | 158 | -154 | -1365 |
| 33.3 | 0 | 0 | 1 | 0 | 0 | 0 |
| 33.5 | 0 | 0 | 0 | 0 | 0 | 0 |
| 34.2 | 1 | 1 | 1 | 1 | -1 | -1 |
| 34.6 | 0 | 0 | 0 | 0 | 0 | 0 |
| 36.9 | 0 | 0 | 1 | 1 | 0 | 0 |
| 37.0 | 0 | 0 | 0 | 0 | 0 | 0 |
| 37.9 | 6 | 126 | 74 | 97 | 21 | 28 |
| 39.0 | 101 | 299 | 3 | 31 | -18 | -174 |
| 39.7 | 1 | 4 | 1 | 1 | 1 | 2 |
| 39.8 | 0 | 0 | 0 | 0 | 0 | 0 |
| 41.7 | 492 | 52 | 1 | -7 | 23 | -159 |
| 42.6 | 4 | 7 | 1 | 2 | -2 | -5 |
| 42.8 | 3 | 0 | 0 | 0 | 0 | -1 |
| 43.1 | 169 | 124 | 24 | 55 | -64 | -145 |
| 44.9 | 0 | 12 | 0 | 1 | 0 | 0 |
| 45.1 | 1 | 73 | 3 | 15 | 1 | 6 |
| 45.3 | 3 | 207 | 2 | 18 | 2 | 25 |
| 47.5 | 46 | 110 | 0 | 1 | 0 | -71 |
| 47.6 | 9 | 20 | 0 | 3 | -2 | -14 |
| 47.7 | 31 | 62 | 0 | -5 | 4 | -44 |
| 49.1 | 673 | 355 | 171 | -246 | -339 | 489 |
| 49.3 | 1 | 25 | 57 | -37 | 6 | -4 |
| 49.4 | 11 | 0 | 2 | 1 | 5 | 1 |
| 49.7 | 38 | 432 | 1408 | -780 | 231 | -128 |
| 51.3 | 0 | 3 | 0 | 1 | 0 | 0 |
| 51.5 | 0 | 0 | 2 | 0 | 0 | 0 |
| 52.2 | 212 | 4 | 218 | 31 | 215 | 31 |
| 52.3 | 30 | 4 | 14 | 8 | 21 | 11 |
| 52.5 | 7 | 11 | 3 | 6 | 5 | 9 |
| 54.0 | 786 | 610 | 588 | 599 | 680 | 692 |
| 55.0 | 5 | 5 | 3 | 4 | 4 | 5 |
| 55.2 | 1 | 0 | 0 | 0 | 0 | 0 |
| 56.7 | 0 | 0 | 3 | 0 | 1 | 0 |
| 56.9 | 0 | 0 | 1 | 0 | -1 | 0 |
| 58.2 | 31 | 109 | 5221 | -753 | 402 | -58 |
| 58.3 | 2 | 25 | 895 | -151 | 41 | -7 |
| 58.4 | 2 | 62 | 1671 | -322 | 62 | -12 |
| 59.9 | 2 | 17 | 32 | -23 | -8 | 6 |
| 60.0 | 8 | 11 | 6 | 8 | 7 | 10 |
| 61.2 | 5 | 17 | 0 | -3 | -1 | 9 |
| 61.3 | 1687 | 3678 | 111 | 640 | 433 | 2491 |
| 61.7 | 18 | 31 | 5 | 12 | 9 | 24 |
| 63.6 | 75 | 233 | 471 | -331 | -187 | 132 |
| 63.8 | 25 | 59 | 59 | -59 | -38 | 38 |
| 64.0 | 128 | 300 | 378 | -337 | -220 | 196 |
| 65.3 | 55 | 35 | 718 | 160 | 199 | 44 |
| 65.5 | 2 | 1 | 4 | -1 | -2 | 1 |
| 65.6 | 2 | 0 | 17 | -1 | 5 | 0 |
| 67.2 | 1571 | 328 | 319 | 324 | 708 | 718 |
| 68.0 | 7 | 5 | 0 | 1 | 1 | 6 |
| 68.0 | 226 | 51 | 14 | 26 | 55 | 108 |
| 71.0 | 249 | 177 | 787 | -373 | -442 | 210 |
| 71.3 | 4 | 3 | 3 | 3 | 3 | 3 |
| 71.4 | 9 | 3 | 1 | 1 | 2 | 5 |
| 72.3 | 3 | 28 | 242 | 83 | 27 | 9 |
| 72.4 | 10 | 83 | 701 | 242 | 82 | 28 |
| 72.6 | 21 | 26 | 63 | 40 | 36 | 23 |
| 76.4 | 397 | 856 | 358 | 553 | 377 | 583 |
| 77.4 | 1 | 1 | 2 | 2 | 1 | 1 |
| 77.5 | 2 | 0 | 0 | 0 | 0 | 0 |
| 78.8 | 11 | 8 | 0 | -2 | 2 | -9 |
| 80.0 | 1 | 1 | 1 | -1 | -1 | 1 |
| 80.1 | 5 | 2 | 3 | 2 | 4 | 3 |
| 81.2 | 3859 | 833 | 44 | 190 | 410 | 1793 |
| 82.7 | 5 | 3 | 0 | 0 | 1 | 4 |
| 82.8 | 23 | 0 | 0 | 0 | 0 | -3 |
| 83.7 | 611 | 125 | 297 | 193 | 426 | 277 |
| 83.8 | 1 | 10 | 21 | 15 | -5 | -4 |
| 84.0 | 228 | 60 | 110 | 81 | 158 | 116 |
| 84.7 | 1901 | 42 | 290 | 110 | -743 | -281 |
| 85.2 | 0 | 0 | 8 | 1 | -1 | 0 |
| 85.4 | 3 | 2 | 0 | 1 | 1 | 3 |
| 88.7 | 830 | 56 | 2019 | -336 | -1295 | 216 |
| 88.9 | 3 | 30 | 10 | -17 | 5 | -9 |
| 89.0 | 4 | 28 | 111 | -55 | -20 | 10 |
| 89.6 | 719 | 850 | 235 | 447 | -411 | -782 |
| 90.6 | 6 | 5 | 6 | 6 | -6 | -6 |
| 90.9 | 13 | 8 | 3 | -4 | 6 | -10 |
| 91.5 | 38 | 9 | 28 | 16 | -32 | -18 |
| 91.6 | 2 | 0 | 4 | 0 | -3 | 0 |
| 91.8 | 59 | 15 | 180 | 52 | -103 | -29 |
| 93.4 | 4219 | 773 | 2119 | 1280 | -2990 | -1805 |
| 95.6 | 64 | 3690 | 807 | -1726 | -227 | 484 |
| 96.1 | 0 | 195 | 13 | -50 | -1 | 4 |
| 96.2 | 3 | 158 | 16 | -51 | -7 | 23 |
| 99.6 | 514 | 365 | 270 | 314 | 373 | 433 |
| 99.7 | 136 | 36 | 35 | 36 | 69 | 70 |
| 100.0 | 36 | 7 | 25 | 13 | 30 | 15 |
| 100.8 | 1245 | 1689 | 41 | 263 | -226 | -1450 |
| 102.0 | 0 | 0 | 1 | 0 | 0 | 0 |
| 102.1 | 0 | 5 | 2 | 3 | 0 | 0 |
| 105.3 | 475 | 1441 | 3350 | 2197 | 1261 | 827 |
| 106.4 | 0 | 1 | 3 | 2 | 0 | 0 |
| 106.7 | 4 | 18 | 19 | 19 | 8 | 8 |
| 108.9 | 91 | 38 | 488 | 136 | -211 | -59 |
| 109.1 | 91 | 35 | 342 | 109 | -176 | -56 |
| 109.3 | 8 | 19 | 33 | 25 | -17 | -13 |
| 110.9 | 0 | 106 | 61 | -80 | -1 | 1 |
| 111.0 | 4 | 167 | 72 | -109 | 16 | -25 |
| 111.3 | 1 | 15 | 5 | -8 | -2 | 4 |
| 112.4 | 0 | 0 | 3 | 1 | 0 | 0 |
| 112.6 | 2 | 0 | 8 | 1 | 4 | 1 |
| 113.0 | 462 | 109 | 1 | 10 | 20 | 224 |
| 115.4 | 177 | 101 | 7 | 27 | -36 | -134 |
| 117.3 | 0 | 17 | 4 | -8 | 0 | -1 |
| 117.5 | 0 | 0 | 2 | -1 | 0 | 0 |
| 121.2 | 1 | 92 | 18 | -41 | 4 | -10 |
| 121.4 | 0 | 58 | 46 | -51 | -2 | 2 |
| 122.2 | 26 | 7859 | 6023 | -6880 | 392 | -448 |
| 124.4 | 582 | 3918 | 131 | 717 | -276 | -1510 |
| 125.9 | 109 | 3292 | 4410 | 3810 | 692 | 598 |
| 126.5 | 2 | 121 | 51 | 79 | 9 | 15 |
| 126.6 | 9 | 36 | 70 | 50 | 26 | 18 |
| 127.7 | 32 | 13231 | 5035 | 8162 | -400 | -648 |
| 128.2 | 5 | 372 | 82 | 175 | -20 | -42 |
| 128.4 | 13 | 35 | 29 | 32 | -19 | -21 |
| 129.4 | 3356 | 1 | 225 | -13 | 869 | -50 |
| 131.4 | 0 | 17 | 5 | 9 | 1 | 3 |
| 131.6 | 14 | 5 | 0 | 1 | -2 | -8 |
| 133.8 | 13 | 7 | 31 | 15 | 20 | 10 |
| 134.0 | 0 | 0 | 0 | 0 | 0 | 0 |
| 135.8 | 175 | 212 | 311 | -257 | 233 | -193 |
| 135.9 | 378 | 579 | 869 | -710 | 573 | -468 |
| 136.2 | 316 | 656 | 881 | -760 | 528 | -455 |
| 139.5 | 2382 | 120 | 932 | 335 | 1490 | 535 |
| 139.7 | 94 | 12 | 22 | 17 | 46 | 34 |
| 139.9 | 1998 | 97 | 815 | 282 | 1276 | 441 |
| 143.7 | 1295 | 78 | 376 | 171 | -698 | -317 |
| 143.7 | 499 | 37 | 93 | 59 | -216 | -136 |
| 143.9 | 58 | 9 | 33 | 18 | -44 | -23 |
| 147.0 | 1638 | 5931 | 2050 | -3487 | 1833 | -3117 |
| 148.0 | 1 | 27 | 28 | -28 | 4 | -4 |
| 148.3 | 26 | 1 | 27 | -5 | -27 | 5 |
| 150.3 | 136 | 137 | 388 | -231 | -230 | 137 |
| 150.6 | 245 | 29 | 386 | -105 | -307 | 84 |
| 150.9 | 2123 | 6 | 1973 | -111 | -2047 | 115 |
| 151.9 | 10119 | 2408 | 13958 | -5797 | -11884 | 4936 |
| 153.9 | 46 | 2 | 10 | -4 | 22 | -9 |
| 154.2 | 204 | 26 | 21 | -24 | -66 | 73 |
| 154.7 | 20 | 102 | 1571 | -401 | 176 | -45 |
| 157.9 | 9795 | 4 | 868 | 61 | 2917 | 205 |
| 158.9 | 176 | 1 | 0 | 1 | 8 | 15 |
| 159.3 | 197 | 1 | 75 | -9 | 122 | -15 |
| 161.9 | 316 | 0 | 416 | -1 | 362 | -1 |
| 162.1 | 36 | 8 | 0 | -1 | -3 | 17 |
| 162.1 | 32 | 0 | 3 | 1 | 10 | 3 |
| 164.6 | 1884 | 2483 | 957 | -1542 | 1343 | -2163 |
| 166.1 | 0 | 12 | 15 | -14 | -1 | 1 |
| 166.7 | 1 | 1 | 0 | 0 | 0 | 1 |
| 171.9 | 1 | 1 | 0 | 0 | 0 | -1 |
| 172.2 | 0 | 0 | 1 | 0 | 0 | 0 |
| 176.1 | 3 | 2 | 0 | -1 | -1 | 2 |
| 176.2 | 0 | 0 | 0 | 0 | 0 | 0 |
| 177.7 | 281 | 78 | 5 | -20 | -38 | 148 |
| 184.5 | 75 | 679 | 1216 | -909 | -301 | 225 |
| 184.9 | 0 | 1 | 1 | -1 | 0 | 0 |
| 185.1 | 4 | 43 | 85 | -60 | -18 | 13 |
| 202.3 | 30 | 19 | 41 | 28 | 35 | 24 |
| 202.7 | 0 | 0 | 2 | 1 | 1 | 0 |
| 204.1 | 2630 | 1371 | 3267 | 2116 | 2931 | 1899 |
| 214.2 | 0 | 0 | 0 | 0 | 0 | 0 |
| 214.4 | 0 | 3 | 1 | 2 | 0 | 0 |
| 216.1 | 1094 | 8155 | 3575 | 5399 | -1977 | -2986 |
| 228.8 | 43 | 2165 | 5601 | -3482 | -492 | 306 |
| 234.3 | 0 | 2 | 0 | 0 | 0 | 0 |
| 234.6 | 0 | 3 | 9 | -5 | 0 | 0 |
| 245.6 | 6225 | 125 | 385 | 219 | -1548 | -881 |
| 247.4 | 2 | 0 | 0 | 0 | 0 | 0 |
| 247.7 | 30 | 0 | 2 | 1 | -7 | -4 |
| ε∞ | 4.132 | 4.293 | 4.266 | 0.020 | -0.076 | 0.029 |

Each line is a damped oscillator, which adds S/(ω₀² − ω² − iγω) to ε∞. A harmonic calculation gives no γ, so for drawing and tabulating the curves it is set to 3 cm⁻¹ plus 2% of ω₀, which is a setting and not a result. The peaks' heights rest on that, and their areas don't. With the complex index N = √ε, the reflectivity at normal incidence is |(N − 1)/(N + 1)|² and the absorption coefficient is 4πω Im N, with ω in cm⁻¹. Where a line is strong enough for its longitudinal frequency to lie well above it compared with the damping, the real part of the permittivity along its polarisation is negative over much of the range between the two, so light of that polarisation is strongly reflected there (a reststrahlen band), with a peak reflectivity that depends on the assumed damping. The permittivity has off-diagonal entries, which mix the polarisations, so these curves from its diagonal are approximate.

| cm⁻¹ | ε xx (real, imaginary) | ε yy (real, imaginary) | ε zz (real, imaginary) | Reflectivity along x, y, z (%) | Mean absorption (cm⁻¹) |
| --- | --- | --- | --- | --- | --- |
| 4 | 11.91, 0.04 | 13.37, 0.06 | 12.35, 0.03 | 30.3 32.5 31.0 | 0.312 |
| 8 | 12.05, 0.10 | 13.56, 0.13 | 12.43, 0.06 | 30.5 32.8 31.2 | 1.32 |
| 12 | 12.31, 0.16 | 13.92, 0.22 | 12.57, 0.09 | 31.0 33.3 31.4 | 3.32 |
| 16 | 12.74, 0.27 | 14.52, 0.37 | 12.78, 0.13 | 31.6 34.1 31.7 | 7.07 |
| 20 | 13.45, 0.48 | 15.56, 0.68 | 13.08, 0.19 | 32.7 35.5 32.1 | 14.9 |
| 24 | 14.80, 1.01 | 17.58, 1.53 | 13.50, 0.27 | 34.6 37.9 32.7 | 35.3 |
| 28 | 17.86, 3.80 | 22.23, 6.23 | 14.13, 0.51 | 38.8 43.3 33.6 | 137 |
| 32 | 7.06, 11.21 | 4.68, 15.78 | 14.31, 0.87 | 38.2 45.7 33.9 | 576 |
| 36 | 9.11, 2.56 | 8.26, 3.89 | 15.45, 0.95 | 26.4 26.4 35.4 | 181 |
| 40 | 11.72, 3.69 | 9.34, 3.93 | 16.43, 1.31 | 31.5 28.2 36.6 | 222 |
| 44 | 9.91, 3.54 | 11.46, 3.89 | 18.89, 2.17 | 28.6 31.2 39.4 | 253 |
| 48 | 12.27, 4.90 | 12.04, 5.66 | 22.86, 7.14 | 33.1 33.5 44.1 | 446 |
| 52 | 10.99, 5.20 | 10.89, 4.67 | 19.03, 9.60 | 31.8 31.2 42.6 | 550 |
| 56 | 9.63, 4.13 | 12.17, 4.90 | 24.74, 18.38 | 28.8 33.0 50.2 | 723 |
| 60 | 12.77, 6.86 | 14.79, 12.91 | -4.12, 21.20 | 35.5 42.6 58.5 | 1526 |
| 64 | 9.04, 6.21 | 2.12, 8.73 | 1.25, 10.45 | 30.8 35.9 40.7 | 1337 |
| 68 | 6.85, 7.56 | 4.60, 3.96 | 2.68, 6.17 | 31.5 20.9 28.1 | 1018 |
| 72 | 8.27, 3.71 | 6.98, 2.96 | 3.51, 7.22 | 26.2 22.8 30.5 | 809 |
| 76 | 11.92, 4.58 | 8.36, 4.05 | 4.09, 3.71 | 32.4 26.8 19.6 | 694 |
| 80 | 14.33, 11.29 | 8.76, 3.73 | 6.75, 2.55 | 40.9 27.0 21.7 | 837 |
| 84 | 5.44, 12.52 | 8.80, 3.15 | 8.93, 4.24 | 40.7 26.4 27.9 | 1140 |
| 88 | 5.19, 8.36 | 11.36, 3.91 | 9.66, 7.44 | 32.8 31.1 33.2 | 1188 |
| 92 | 5.54, 10.55 | 12.38, 6.23 | 7.21, 7.61 | 37.2 34.5 31.7 | 1512 |
| 96 | -0.27, 6.73 | 7.82, 11.29 | 4.28, 5.89 | 36.5 38.4 26.5 | 1937 |
| 100 | 1.83, 5.72 | 6.44, 7.50 | 6.70, 3.92 | 27.8 31.2 23.9 | 1460 |
| 104 | 1.72, 3.23 | 6.55, 5.50 | 8.77, 6.84 | 17.4 27.0 31.5 | 1337 |
| 108 | 3.11, 2.12 | 7.31, 3.78 | 4.96, 5.64 | 12.4 24.7 26.0 | 1076 |
| 112 | 4.48, 2.00 | 10.28, 3.54 | 6.54, 3.28 | 15.4 29.2 22.5 | 764 |
| 116 | 5.15, 1.67 | 14.40, 4.91 | 10.15, 3.47 | 16.5 35.6 28.9 | 748 |
| 120 | 6.79, 1.58 | 20.03, 12.72 | 14.09, 8.49 | 20.6 45.1 38.1 | 1381 |
| 124 | 8.34, 2.90 | 11.14, 24.91 | 8.23, 14.55 | 25.3 52.7 43.0 | 2803 |
| 128 | 8.85, 5.44 | -6.85, 27.02 | -0.46, 14.30 | 29.5 63.3 48.8 | 4161 |
| 132 | 6.59, 4.55 | -9.39, 9.19 | 0.31, 6.06 | 25.0 67.6 32.9 | 3260 |
| 136 | 8.99, 5.32 | -4.51, 5.75 | 3.14, 6.22 | 29.5 55.7 27.8 | 2659 |
| 140 | 7.61, 8.62 | -1.61, 3.92 | 3.80, 5.87 | 33.8 39.1 26.5 | 2562 |
| 144 | 7.24, 7.66 | 1.60, 5.37 | 6.50, 6.05 | 31.9 27.0 28.1 | 2286 |
| 148 | 9.11, 9.93 | -2.04, 8.19 | 8.66, 10.97 | 36.6 45.0 38.0 | 3346 |
| 152 | 3.43, 17.19 | -3.24, 5.38 | -0.75, 20.26 | 48.2 49.4 54.6 | 5144 |
| 156 | -0.34, 13.21 | -2.55, 2.52 | -7.93, 9.09 | 47.4 52.3 63.9 | 4912 |
| 160 | -6.84, 10.16 | -0.64, 1.88 | -5.34, 4.32 | 60.2 29.0 63.6 | 4494 |
| 164 | -5.39, 5.29 | -0.23, 3.05 | -3.51, 2.97 | 60.9 26.1 58.3 | 4011 |
| 168 | -4.17, 2.54 | -1.04, 1.65 | -2.44, 1.62 | 66.3 37.3 59.8 | 3510 |
| 172 | -2.33, 1.36 | -0.06, 0.83 | -1.07, 0.99 | 62.4 19.0 47.3 | 2432 |
| 176 | -1.09, 1.03 | 0.75, 0.65 | -0.01, 0.80 | 46.6 3.3 17.8 | 1563 |
| 180 | -0.40, 0.79 | 1.35, 0.66 | 0.88, 0.90 | 31.2 2.3 4.4 | 1138 |
| 184 | 0.29, 0.60 | 1.66, 0.94 | 1.16, 1.48 | 9.3 4.2 7.8 | 1070 |
| 188 | 0.86, 0.49 | 1.73, 0.64 | 1.04, 0.95 | 1.7 3.1 4.3 | 727 |
| 192 | 1.41, 0.46 | 2.25, 0.48 | 1.72, 0.67 | 1.6 4.5 3.2 | 484 |
| 196 | 1.96, 0.57 | 2.79, 0.53 | 2.45, 0.76 | 3.6 6.8 5.9 | 493 |
| 200 | 2.52, 1.04 | 3.38, 0.85 | 3.19, 1.37 | 7.0 9.5 10.1 | 777 |
| 204 | 1.94, 2.08 | 3.45, 1.55 | 2.54, 2.72 | 10.8 11.4 14.3 | 1580 |
| 208 | 1.30, 1.11 | 3.67, 1.46 | 1.90, 1.66 | 5.0 11.8 8.4 | 1206 |
| 212 | 1.83, 0.78 | 4.61, 2.61 | 2.77, 1.67 | 3.9 17.2 10.0 | 1197 |
| 216 | 1.89, 1.00 | 2.49, 5.42 | 2.29, 2.82 | 5.0 25.7 14.7 | 2253 |
| 220 | 1.85, 0.58 | 0.07, 2.74 | 1.68, 1.78 | 3.3 22.4 9.1 | 1830 |
| 224 | 2.21, 0.38 | 0.97, 1.50 | 2.57, 1.82 | 4.1 8.5 10.2 | 1223 |
| 228 | 2.55, 0.35 | 1.24, 1.74 | 2.01, 3.45 | 5.5 9.3 18.0 | 1693 |
| 232 | 2.89, 0.40 | 0.82, 1.06 | 0.11, 2.10 | 7.0 5.9 19.2 | 1578 |
| 236 | 3.31, 0.58 | 1.23, 0.51 | 0.61, 0.89 | 8.8 1.5 6.1 | 860 |
| 240 | 3.82, 1.18 | 1.61, 0.33 | 1.16, 0.53 | 11.7 1.8 1.5 | 669 |
| 244 | 3.50, 2.87 | 1.87, 0.27 | 1.51, 0.47 | 15.9 2.6 1.9 | 1026 |
| 248 | 1.07, 2.40 | 2.03, 0.21 | 1.62, 0.36 | 14.3 3.2 1.9 | 1138 |
| 252 | 1.15, 0.94 | 2.19, 0.15 | 1.83, 0.22 | 4.0 3.8 2.4 | 570 |
| 256 | 1.60, 0.46 | 2.34, 0.12 | 2.03, 0.16 | 2.1 4.4 3.1 | 293 |
| 260 | 1.92, 0.27 | 2.46, 0.10 | 2.19, 0.12 | 2.8 4.9 3.8 | 187 |
| 264 | 2.14, 0.19 | 2.57, 0.08 | 2.32, 0.10 | 3.6 5.4 4.3 | 136 |
| 268 | 2.31, 0.14 | 2.66, 0.07 | 2.43, 0.09 | 4.3 5.8 4.8 | 108 |
| 272 | 2.44, 0.11 | 2.75, 0.06 | 2.53, 0.08 | 4.9 6.1 5.2 | 88.9 |
| 276 | 2.55, 0.09 | 2.82, 0.06 | 2.62, 0.07 | 5.3 6.4 5.6 | 75.9 |
| 280 | 2.65, 0.08 | 2.89, 0.05 | 2.70, 0.06 | 5.7 6.7 5.9 | 66.3 |
| 284 | 2.73, 0.06 | 2.95, 0.05 | 2.77, 0.05 | 6.0 7.0 6.2 | 58.9 |
| 288 | 2.80, 0.06 | 3.01, 0.04 | 2.84, 0.05 | 6.3 7.2 6.5 | 52.9 |
| 292 | 2.86, 0.05 | 3.06, 0.04 | 2.90, 0.05 | 6.6 7.4 6.7 | 48.1 |

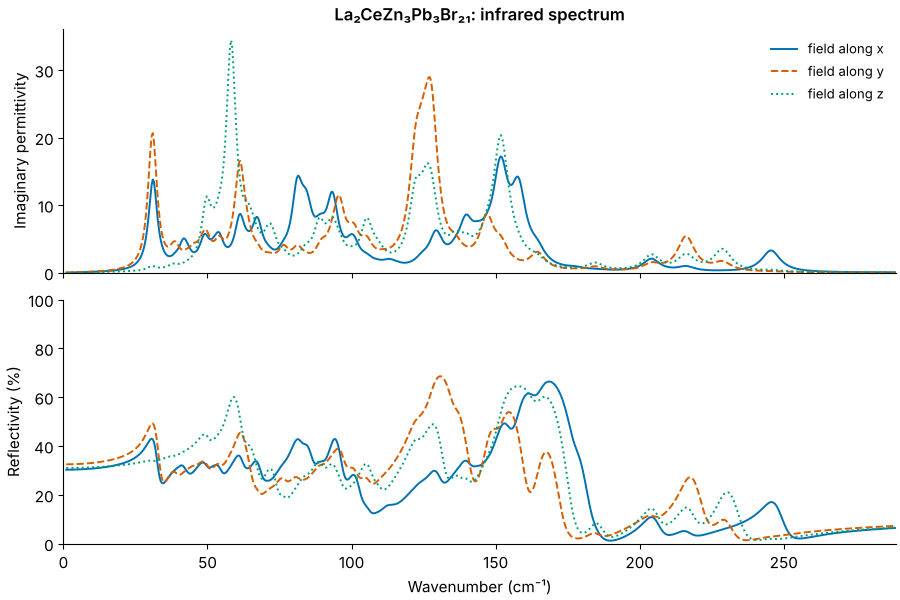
The imaginary permittivity (top) and the reflectivity at normal incidence (bottom) of polymorph F1 of La2CeZn3Pb3Br21, for light polarised along each Cartesian axis. Each line has an assumed width of 3 cm⁻¹ plus 2% of its frequency.

Without damping, the widest bands of negative permittivity are 165–177 cm⁻¹ along x; 152–160 cm⁻¹ along y; 165–176 cm⁻¹ along z. A band taken across weak modes' breaks can be much wider. The widest bands were found on a grid that stops at some weak modes' narrow breaks and steps over others; with no break under 0.5 cm⁻¹ ending one, the widest is 152–164 cm⁻¹ along z; only bands with an end that moves by over 3% are named, and only for this ordering.

## Error bars

The whole strength is 4198 ± 3 km/mol per formula unit. Worked out again, it changes by 2.6 with the field's response from the other k-mesh.

The error bars are numerical, and rounded up. They leave out the functional's own error, which is usually the larger, and all effects of temperature.

## Limits

Widths are assumed. Overtones, combinations, free carriers and the shifts that a powder's grains cause are left out.
